# Inelastic neutron scattering: BaZn3Au5, polymorph F1

BaZn3Au5 is treated as an alloy, with no charges.

The phonons here are calculated in the learned interatomic potential that was used for the structure search.

A neutron that creates a phonon loses that phonon's energy, so the scattering at each momentum transfer Q maps the spectrum. For one mode of angular frequency ω and eigenvector e, the strength is |Σ b·exp(−Q·U·Q/2)·(Q·e)/√m|²·(n + 1)·ħ/(2ω). Σ runs over the primitive cell's N atoms, b is the natural element's coherent scattering length in pymatgen's table, U the atom's mean square displacement, m its mass and n the mode's occupation. The dynamical matrix is taken at Q with the atoms' positions in its phases, so e already holds the phase factor through which the atoms interfere. S(Q, E) is the sum of the strengths in an energy bin, averaged over the directions of Q, and divided by N and by the bin's width. Modes under 0.1 THz are left out.

Polymorph F1's values are those of ordering F3-1 (P-1, 54 atoms) alone. It stands for 100% of the weight at 300 K, which is its own and that of any other orderings that weren't calculated and are assigned to it. It is periodic, so disorder among the sites isn't included.

## Polymorph F1

The phonons are the learned potential's, from a supercell of 2322 atoms. In each of 40 shells of Q, 0.25 1/Å thick, 100 vectors were drawn at random. The table gives S(Q, E) in thousandths of fm² per meV and atom, averaged over ranges of Q in 1/Å. Empty rows are skipped. Below the optical modes the scattering comes from few of the vectors, and is the least sure. Warming fills the low modes, but its thermal factor also weakens every one-phonon line, so the warm spectrum can lie under the cold one at high energies.

| Energy (meV) | 20 K, Q 0 to 2 | 20 K, Q 2 to 4 | 20 K, Q 4 to 6 | 20 K, Q 6 to 8 | 20 K, Q 8 to 10 | 300 K, Q 2 to 10 |
| --- | --- | --- | --- | --- | --- | --- |
| 0.0 to 0.7 | 0.0 | 0.2 | 2.1 | 2.5 | 70.1 | 117.0 |
| 0.7 to 1.5 | 0.2 | 4.0 | 32.1 | 58.3 | 104.9 | 299.0 |
| 1.5 to 2.2 | 1.6 | 21.8 | 62.5 | 104.4 | 179.1 | 410.1 |
| 2.2 to 2.9 | 3.9 | 44.6 | 132.9 | 231.2 | 341.2 | 706.6 |
| 2.9 to 3.6 | 5.4 | 54.5 | 150.9 | 275.7 | 428.0 | 722.7 |
| 3.6 to 4.4 | 6.8 | 72.4 | 202.8 | 370.3 | 566.9 | 877.1 |
| 4.4 to 5.1 | 6.1 | 72.3 | 179.4 | 330.8 | 516.6 | 746.2 |
| 5.1 to 5.8 | 6.8 | 80.2 | 214.3 | 414.3 | 625.3 | 828.5 |
| 5.8 to 6.6 | 5.9 | 76.4 | 193.3 | 378.0 | 593.4 | 719.0 |
| 6.6 to 7.3 | 3.4 | 59.1 | 151.2 | 272.8 | 394.3 | 507.9 |
| 7.3 to 8.0 | 2.4 | 43.8 | 106.7 | 197.7 | 299.8 | 352.6 |
| 8.0 to 8.7 | 1.8 | 34.7 | 86.9 | 158.2 | 240.9 | 265.2 |
| 8.7 to 9.5 | 1.7 | 31.0 | 79.5 | 136.5 | 200.4 | 215.6 |
| 9.5 to 10.2 | 2.3 | 35.7 | 92.4 | 162.1 | 257.5 | 247.2 |
| 10.2 to 10.9 | 2.2 | 33.7 | 90.2 | 154.4 | 243.8 | 223.1 |
| 10.9 to 11.7 | 2.8 | 38.2 | 99.0 | 185.1 | 278.1 | 243.8 |
| 11.7 to 12.4 | 3.0 | 33.8 | 88.1 | 157.8 | 241.2 | 202.7 |
| 12.4 to 13.1 | 2.8 | 25.5 | 69.3 | 125.4 | 188.4 | 152.9 |
| 13.1 to 13.9 | 2.1 | 17.7 | 47.5 | 86.0 | 131.2 | 101.5 |
| 13.9 to 14.6 | 2.5 | 17.3 | 47.0 | 83.6 | 129.8 | 96.5 |
| 14.6 to 15.3 | 2.8 | 16.9 | 43.3 | 78.1 | 123.6 | 87.1 |
| 15.3 to 16.0 | 3.3 | 18.3 | 47.4 | 87.6 | 129.4 | 91.4 |
| 16.0 to 16.8 | 3.9 | 18.5 | 48.7 | 94.8 | 147.2 | 96.9 |
| 16.8 to 17.5 | 3.6 | 16.2 | 45.3 | 80.3 | 124.8 | 81.5 |
| 17.5 to 18.2 | 2.6 | 10.7 | 26.5 | 51.1 | 86.5 | 51.6 |
| 18.2 to 19.0 | 2.4 | 12.9 | 32.9 | 64.3 | 105.0 | 63.8 |
| 19.0 to 19.7 | 0.4 | 2.0 | 6.6 | 12.6 | 20.6 | 12.1 |
| 19.7 to 20.4 | 0.6 | 3.7 | 9.5 | 17.9 | 22.9 | 16.1 |
| 20.4 to 21.1 | 0.8 | 5.0 | 14.2 | 28.0 | 47.4 | 26.5 |
| 21.1 to 21.9 | 1.5 | 7.7 | 21.3 | 39.8 | 61.1 | 36.3 |
| 21.9 to 22.6 | 2.4 | 11.4 | 30.6 | 58.2 | 84.0 | 50.6 |
| 22.6 to 23.3 | 3.9 | 16.4 | 40.1 | 75.8 | 123.5 | 68.5 |
| 23.3 to 24.1 | 4.2 | 15.1 | 41.1 | 82.5 | 121.8 | 68.0 |
| 24.1 to 24.8 | 3.6 | 11.7 | 33.5 | 66.8 | 107.2 | 56.0 |
| 24.8 to 25.5 | 1.9 | 6.3 | 16.0 | 29.5 | 54.4 | 26.5 |
| 25.5 to 26.2 | 1.9 | 6.2 | 15.0 | 30.8 | 46.9 | 25.1 |
| 26.2 to 27.0 | 1.5 | 4.4 | 13.3 | 23.4 | 41.3 | 20.5 |
| 27.0 to 27.7 | 1.4 | 3.9 | 10.5 | 21.6 | 33.5 | 17.2 |
| 27.7 to 28.4 | 0.5 | 1.0 | 3.5 | 6.0 | 11.8 | 5.4 |

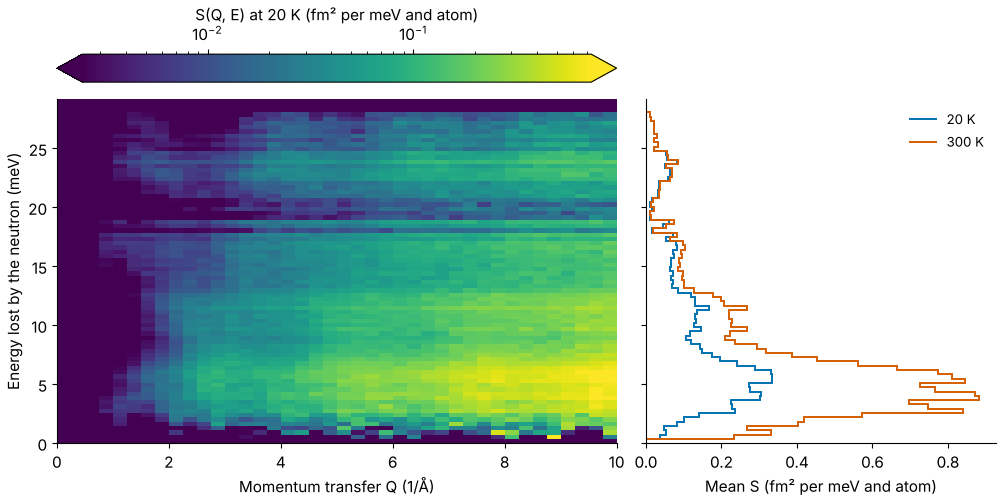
The coherent one-phonon scattering by a powder of F1 at 20 K (left, on a logarithmic scale), and its mean over Q from 2 to 10 1/Å at two temperatures (right). The speckle comes from sampling 100 vectors in each shell of Q.

These are the peaks of the mean spectrum at 20 K. A peak is a bin, 0.36 meV wide, that stands over three combined standard errors above the dip between it and any higher one. The search starts after the first bin that lies wholly above 0.1 THz, and at most the ten highest are listed.

| Energy (meV) | THz | S (fm² per meV and atom) | Standard error of S over ten batches of directions |
| --- | --- | --- | --- |
| 4.2 | 1.01 | 0.3052 | ±0.0070 |
| 5.6 | 1.37 | 0.3342 | ±0.0036 |
| 9.7 | 2.34 | 0.1469 | ±0.0027 |
| 11.5 | 2.78 | 0.1662 | ±0.0018 |
| 16.6 | 4.01 | 0.0820 | ±0.0017 |
| 17.7 | 4.27 | 0.0706 | ±0.0018 |
| 18.8 | 4.54 | 0.0618 | ±0.0018 |
| 23.1 | 5.60 | 0.0645 | ±0.0014 |
| 23.9 | 5.77 | 0.0811 | ±0.0012 |
| 25.3 | 6.13 | 0.0314 | ±0.0008 |

## Limits

As a test, six supercells were drawn from the harmonic phonons' own distribution of displacements, with zero-point motion. This is the rms force that the harmonic constants miss in them, as a share of the whole, at the first of 100, 300 and 600 K where it passes 40%. The test's supercell is smaller than the phonons', and has harmonic constants of its own. A large share need not shift an element's mean frequency much.

| T (K) | All atoms of F1 | Zn | Ba | Au |
| --- | --- | --- | --- | --- |
| 600 | 53% | 47% | 36% | 56% |

The bars cover the sampling alone. Incoherent scattering, absorption, scattering by several phonons and the modes' widths are left out, as is which Q and E an instrument can reach. In F1 53% of the rms force at 600 K isn't harmonic, so its values at that temperature and above are rough.
